# Growing a film: the amorphous limit and substrates: CaCu5P4O16, polymorph F2

The nominal charges in CaCu5P4O16 are Ca +2, Cu +2, P +5 and O -2.

Five copies of S1, of 104 atoms each, were melted in the learned potential at 3200 K, which is superheated and no melting point, and held there for 8 ps. Each liquid was relaxed as it stood, and also cooled from 2400 to 640 K at 55 K/ps and then relaxed.

To melt it, the crystal was expanded and heated in steps. The slowest element's mean square displacement in each step, as the median of the five, and then in each held liquid over its second half:
```
1200 K  0.40 Å²
1600 K  0.69 Å²
2000 K  1.26 Å²
2500 K  1.89 Å²
3200 K  5.26 Å²
in the liquids: 5.4 12.1 16.4 11.5 7.7 Å²
```

Energies in meV/atom at 0 K. Strongest Bragg peak (S1 has 0.52; above 0.5 not counted as a glass). Share of the nominal anions bonded to another one.
```
melt  quench   E - E(S1)  V/V(S1)  Bragg peak  paired anions
   1  at once     +182.9     1.17        0.14           0.03
   2  at once     +232.2     1.18        0.15           0.09
   3  at once     +188.9     1.15        0.15           0.06
   4  at once     +217.5     1.23        0.12           0.06
   5  at once     +213.6     1.17        0.18           0.03
   1  cooled      +130.8     1.14        0.14           0.03
   2  cooled      +155.8     1.11        0.14           0.06  not fully relaxed
   3  cooled      +164.3     1.17        0.14           0.06
   4  cooled      +171.5     1.16        0.12           0.06
   5  cooled      +132.5     1.15        0.18           0.03
at once: 5 glasses, lowest +182.9, mean +207.0, standard deviation 20.6
cooled: 5 glasses, lowest +130.8, mean +151.0, standard deviation 18.5
```

The samples are small and were cooled in picoseconds, so a real amorphous film would lie lower, and the limit is an upper bound. The standard deviation is between melts, and leaves out the error of the potential. Only lattices were compared, with nothing calculated of the interface or of reactions at it. Matches in large cells often arise by chance. The glasses have more bonds between anions than the crystal, so they aren't quite the same compound in another arrangement.

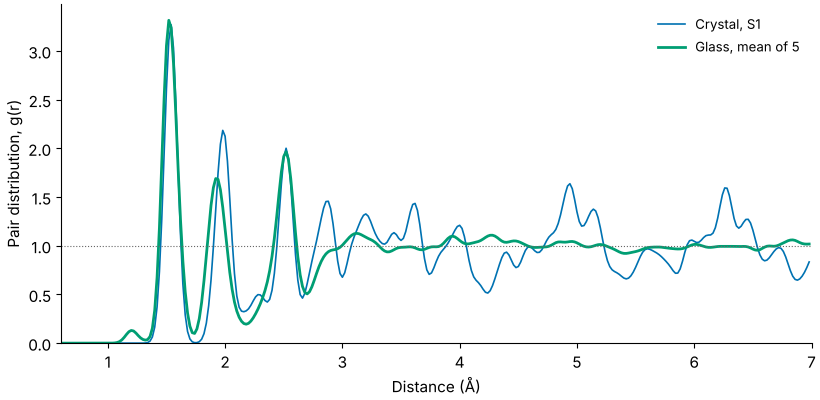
The pair distribution of all atoms in S1 and in the cooled glasses, broadened by 0.05 Å.

Each close polymorph's matches follow. Planes are indexed in the conventional cell on the first line, and a positive strain stretches the film.

```
F2: P-1, a b c 4.800 5.404 24.112, angles 93.2 91.7 110.7, from DFT, at this ordering's positions with shared sites taken as one
substrate  face        film plane  cells, film:substrate  area (Å²)  film's strains (%)
Pt         (1 1 1)     (0 1 -1)                     1:17      113.6  +0.31 -2.79
Al2O3      (0 0 0 1)   (0 1 0)                       1:6      117.2  +2.95 -1.58
substrates that match: 2 of 29
```

```
F3: P-1, a b c 4.827 5.258 23.849, angles 90.2 91.9 110.7, from DFT, at this ordering's positions with shared sites taken as one
substrate  face        film plane  cells, film:substrate  area (Å²)  film's strains (%)
Pt         (1 1 1)     (0 1 -1)                     1:17      113.6  -0.21 -2.75
Al2O3      (0 0 0 1)   (0 1 1)                       1:6      117.2  +2.27 -2.77
substrates that match: 2 of 29
```

```
F1: P-1, a b c 4.943 6.290 9.300, angles 93.0 90.6 92.4, from DFT, at this ordering's positions with shared sites taken as one
substrate  face        film plane  cells, film:substrate  area (Å²)  film's strains (%)
Au         (1 1 1)     (0 1 1)                       1:8       58.3  +2.12 +0.47
KTaO3      (1 1 1)     (0 1 1)                       2:4      109.9  -0.90 -2.50
Cu         (1 1 1)     (0 1 -1)                     2:20      109.8  +2.76 -1.22
ZnO        (0 0 0 1)   (0 1 -1)                     2:12      108.5  +2.83 -2.48
MgAl2O4    (1 1 1)     (0 1 1)                       2:4      112.6  +0.36 -1.27
AlN        (0 0 0 1)   (1 0 0)                      2:14      116.6  +1.97 -2.10
substrates that match: 10 of 29, the first 6 shown
```

```
S29: P-1, a b c 5.335 7.225 15.594, angles 100.4 90.7 102.1, from DFT
substrate  face        film plane  cells, film:substrate  area (Å²)  film's strains (%)
SiC        (0 0 0 1)   (0 0 1)                       2:9       73.6  +0.43 -2.73
AlN        (0 0 0 1)   (0 1 0)                      1:10       83.3  +0.96 -0.82
CaF2       (1 1 0)     (0 1 0)                       1:4       82.9  +1.58 -1.94
Si         (1 1 0)     (0 1 0)                       1:4       83.5  +1.99 -1.55
GaP        (1 1 0)     (0 1 0)                       1:4       83.7  +2.07 -1.46
LaAlO3     (0 0 0 1)   (0 0 1)                       2:3       74.4  +0.94 -2.23
substrates that match: 7 of 29, the first 6 shown
```

```
S35: P-1, a b c 5.761 6.709 15.306, angles 94.7 92.1 104.2, from DFT
substrate  face        film plane  cells, film:substrate  area (Å²)  film's strains (%)
Au         (1 1 1)     (0 1 0)                      1:12       87.5  +1.79 -2.47
SrTiO3     (1 1 0)     (1 0 -1)                      1:5      107.4  +1.62 -1.16
GaP        (1 1 0)     (1 0 -1)                      1:5      104.6  +0.29 -2.46
Si         (1 1 0)     (1 0 -1)                      1:5      104.4  +0.21 -2.54
Cu         (1 1 1)     (1 0 0)                      1:19      104.3  +2.76 -0.82
CaF2       (1 1 0)     (1 0 -1)                      1:5      103.6  -0.19 -2.93
substrates that match: 6 of 29
```

```
S44: P-1, a b c 5.346 7.313 15.535, angles 78.2 89.7 77.5, from DFT
substrate  face        film plane  cells, film:substrate  area (Å²)  film's strains (%)
AlN        (0 0 0 1)   (0 1 0)                      1:10       83.3  +0.58 -0.28
SiC        (0 0 0 1)   (0 1 0)                      1:10       81.8  -0.32 -1.16
CaF2       (1 1 0)     (0 1 0)                       1:4       82.9  +1.27 -1.48
Si         (1 1 0)     (0 1 0)                       1:4       83.5  +1.68 -1.08
GaP        (1 1 0)     (0 1 0)                       1:4       83.7  +1.76 -1.00
TiO2       (1 1 0)     (0 0 1)                       2:4       76.5  +2.92 -2.63
substrates that match: 6 of 29
```

```
S42: P-1, a b c 5.020 6.231 18.509, angles 87.2 87.5 88.1, from DFT
substrate  face        film plane  cells, film:substrate  area (Å²)  film's strains (%)
Cu         (1 1 1)     (0 1 -1)                     1:18       98.8  +0.55 -1.08
Al2O3      (0 1 -1 2)  (0 1 1)                       1:4       97.2  +2.65 -1.88
MgO        (1 1 0)     (0 1 -1)                      1:8       99.2  +2.71 -2.84
substrates that match: 3 of 29
```

```
S47: P1, a b c 4.967 6.249 9.278, angles 93.1 92.2 90.2, from DFT
substrate  face        film plane  cells, film:substrate  area (Å²)  film's strains (%)
Au         (1 1 1)     (0 1 1)                       1:8       58.3  +2.70 -0.22
Cu         (1 1 1)     (0 1 -1)                     2:20      109.8  +2.63 -1.17
MgO        (1 1 0)     (0 1 1)                       2:9      111.5  -0.46 -1.55
MgAl2O4    (1 1 1)     (0 1 1)                       2:4      112.6  +0.92 -1.95
Pt         (1 1 1)     (0 1 1)                      2:17      113.6  +2.04 -2.19
AlN        (0 0 0 1)   (1 0 0)                      2:14      116.6  +2.24 -1.49
substrates that match: 7 of 29, the first 6 shown
```

Those substrates' conventional cells, in Å, as relaxed in r²SCAN+rVV10:
```
Pt       Fm-3m     3.929 3.929 3.929
Al2O3    R-3c      4.750 4.750 12.962
Au       Fm-3m     4.103 4.103 4.103
KTaO3    Pm-3m     3.982 3.982 3.982
Cu       Fm-3m     3.561 3.561 3.561
ZnO      P6_3mc    3.231 3.231 5.201
MgAl2O4  Fd-3m     8.064 8.064 8.064
AlN      P6_3mc    3.101 3.101 4.969
SiC      P6_3mc    3.074 3.074 10.063
CaF2     Fm-3m     5.413 5.413 5.413
Si       Fd-3m     5.434 5.434 5.434
GaP      F-43m     5.439 5.439 5.439
LaAlO3   R-3c      5.351 5.351 13.075
SrTiO3   Pm-3m     3.897 3.897 3.897
TiO2     P4_2/mnm  4.583 4.583 2.951
MgO      Fm-3m     4.187 4.187 4.187
```
